# Permittivity and Born charges: CsZnCuF4, polymorph S1

The nominal charges in CsZnCuF4 are Cs +1, Zn +2, Cu +1 and F -1.

## The electrons' response

A steady field polarises the electrons while the nuclei stay where they are. Density-functional perturbation theory gives that response, local fields included, here in r²SCAN in our DFT code, starting from a mesh of 4×4×3 k-points. The cell is the one that was relaxed for the vibrations, in r²SCAN+rVV10, and the axes are its Cartesian ones. The gap in this run is 1.82 eV.

It printed the following, with the sites numbered from 0 in the order F1, F2, F3, F4, F5, F6, F7, F8, F9, F10, F11, F12, F13, F14, F15, F16, Cu1, Cu2, Cu3, Cu4, Zn1, Zn2, Zn3, Zn4, Cs1, Cs2, Cs3, Cs4.

```
  ε∞ (high-frequency dielectric tensor):
        2.937312     0.000054     0.000075
        0.000054     2.672267     0.107777
        0.000075     0.107777     2.737750
  Born effective charges Z* (e; rows j = field, columns β = displacement):
    site 0:
        -0.89373    0.00055   -0.00013
         0.00032   -1.77438    0.13400
         0.00004   -0.23702   -0.77983
    site 1:
        -0.95562    0.06262   -0.20382
         0.08709   -1.29054    0.34521
        -0.17134    0.29133   -0.95625
    site 2:
        -0.80113   -0.00006    0.00019
         0.00017   -1.21280    0.02579
         0.00002    0.40013   -1.13086
    site 3:
        -0.80113   -0.00006    0.00019
         0.00017   -1.21280    0.02579
         0.00002    0.40013   -1.13086
    site 4:
        -1.12002    0.02389   -0.17357
         0.01015   -1.13393    0.18442
        -0.23000    0.25009   -1.38202
    site 5:
        -1.12049   -0.02419    0.17373
        -0.01036   -1.13396    0.18456
         0.23010    0.25027   -1.38152
    site 6:
        -1.12002    0.02389   -0.17357
         0.01015   -1.13393    0.18442
        -0.23000    0.25009   -1.38202
    site 7:
        -1.12049   -0.02419    0.17373
        -0.01036   -1.13396    0.18456
         0.23010    0.25027   -1.38152
    site 8:
        -1.27916    0.00011    0.00005
         0.00010   -1.24104   -0.19296
         0.00006   -0.21062   -1.22420
    site 9:
        -1.27916    0.00011    0.00005
         0.00010   -1.24104   -0.19296
         0.00006   -0.21062   -1.22420
    site 10:
        -0.95595   -0.06268    0.20351
        -0.08721   -1.29067    0.34528
         0.17108    0.29141   -0.95579
    site 11:
        -0.95562    0.06262   -0.20382
         0.08709   -1.29054    0.34521
        -0.17134    0.29133   -0.95625
    site 12:
        -0.95595   -0.06268    0.20351
        -0.08721   -1.29067    0.34528
         0.17108    0.29141   -0.95579
    site 13:
        -1.13432    0.00022    0.00043
         0.00025   -1.18165   -0.36950
         0.00041   -0.32026   -1.55532
    site 14:
        -1.13432    0.00022    0.00043
         0.00025   -1.18165   -0.36950
         0.00041   -0.32026   -1.55532
    site 15:
        -0.89373    0.00055   -0.00013
         0.00032   -1.77438    0.13400
         0.00004   -0.23702   -0.77983
    site 16:
         0.62514   -0.02087    0.33734
         0.02654    1.30509   -0.50567
         0.22544   -0.46445    0.63105
    site 17:
         0.62584    0.02083   -0.33688
        -0.02653    1.30509   -0.50601
        -0.22502   -0.46463    0.63036
    site 18:
         0.23062   -0.00051   -0.00065
        -0.00052    1.48142   -0.07408
        -0.00064   -0.10008    1.33739
    site 19:
         0.23062   -0.00051   -0.00065
        -0.00052    1.48142   -0.07408
        -0.00064   -0.10008    1.33739
    site 20:
         2.43250    0.00182   -0.04931
        -0.08049    2.11018   -0.06264
        -0.10251   -0.08299    2.50000
    site 21:
         2.43224   -0.00142    0.04928
         0.08086    2.11025   -0.06250
         0.10250   -0.08290    2.50019
    site 22:
         2.24639    0.00002    0.00009
        -0.00000    2.45174   -0.14724
         0.00010   -0.17775    2.21061
    site 23:
         2.24639    0.00002    0.00009
        -0.00000    2.45174   -0.14724
         0.00010   -0.17775    2.21061
    site 24:
         1.41082    0.00002   -0.00004
         0.00004    1.27427    0.03927
        -0.00006    0.07267    1.44683
    site 25:
         1.41082    0.00002   -0.00004
         0.00004    1.27427    0.03927
        -0.00006    0.07267    1.44683
    site 26:
         1.31471   -0.00017    0.00000
        -0.00020    1.63621    0.09366
         0.00003    0.03731    1.24015
    site 27:
         1.31471   -0.00017    0.00000
        -0.00020    1.63621    0.09366
         0.00003    0.03731    1.24015
  Z* charge neutrality: 1.445e-2 e pre-enforcement
  solved inside a basis spanned on kpoints, on 4×4×4 k-points, taken by the longest dipole's decay: ε∞ is read to err by 1.1e-2, Z* by 1.1e-1 e
```

From the change between its meshes, our DFT code puts the error of ε∞ at 0.011 and that of the charges at 0.11 e.

The principal values of the electronic permittivity ε∞ are 2.592, 2.818 and 2.937, with a mean of 2.782. Their square roots, 1.610, 1.679 and 1.714, are the refractive indices well below the gap and above the vibrations.

## Born charges

A Born charge Z*(αβ) is the dipole along α that appears for each Å that the atom moves along β, which is also the force along β in a field along α. The charges have to sum to zero over the cell. Our DFT code's raw ones missed that by 0.014 e, which it took off itself. The printed tensors come to the following in e, for one atom of each site:

| Site | Atoms | Mean | Principal values of the symmetric part |
| --- | --- | --- | --- |
| F1 | 2 | -1.149 | -1.78 -0.89 -0.78 |
| F2 | 4 | -1.067 | -1.53 -0.97 -0.70 |
| F3 | 2 | -1.048 | -1.39 -0.95 -0.80 |
| F5 | 4 | -1.212 | -1.58 -1.11 -0.94 |
| F9 | 2 | -1.248 | -1.43 -1.28 -1.03 |
| F14 | 2 | -1.290 | -1.76 -1.13 -0.98 |
| Cu1 | 2 | 0.854 | 0.22 0.77 1.58 |
| Cu3 | 2 | 1.016 | 0.23 1.30 1.52 |
| Zn1 | 2 | 2.348 | 2.09 2.40 2.55 |
| Zn3 | 2 | 2.303 | 2.13 2.25 2.53 |
| Cs1 | 2 | 1.377 | 1.26 1.41 1.46 |
| Cs3 | 2 | 1.397 | 1.23 1.31 1.65 |

The mean Born charges are -1.16 on F (nominally -1), +0.94 on Cu (nominally +1), +2.33 on Zn (nominally +2) and +1.39 on Cs (nominally +1). A Born charge differs from the ion's own charge because electrons shift along the bonds as their lengths change. The nominal charges are only those assumed for the formula, and needn't be the ions' own.

## The lattice's part

In a slow field the ions move too, along the modes that were calculated for the vibrations at Γ. A mode with the mass-weighted eigenvector e has the dipole p(α) = Σ Z*(αβ) e(β)/√m, summed over the atoms, and adds 4π(e²/4πε₀) p(α) p(β)/(V ω²) to the permittivity, where e²/4πε₀ = 14.400 eV Å.

For the mode that adds most, at 33 cm⁻¹ (Bu), |p|² is 0.02928 e²/amu, ω² is 0.00392 eV/Å²/amu and V is 449.61 Å³. So it adds 4π × 14.400 × 0.02928/(449.61 × 0.00392) = 3.007 to the trace, or 1.002 to the mean. All the real modes that carry a dipole follow.

| cm⁻¹ | Symmetry | Dipole p (e/√amu) | Δε xx | yy | zz | yz | xz | xy | Mean |
| --- | --- | --- | --- | --- | --- | --- | --- | --- | --- |
| 32.0 | Bu | 0.0000 -0.0074 0.0132 | 0.000 | 0.006 | 0.019 | -0.010 | 0.000 | 0.000 | 0.008 |
| 32.6 | Bu | 0.0001 -0.0331 -0.1679 | 0.000 | 0.113 | 2.894 | 0.571 | -0.002 | 0.000 | 1.002 |
| 46.4 | Au | -0.0889 0.0000 -0.0001 | 0.401 | 0.000 | 0.000 | 0.000 | 0.000 | 0.000 | 0.134 |
| 52.7 | Au | 0.0361 0.0000 0.0000 | 0.051 | 0.000 | 0.000 | 0.000 | 0.000 | 0.000 | 0.017 |
| 56.0 | Au | 0.0162 0.0000 0.0000 | 0.009 | 0.000 | 0.000 | 0.000 | 0.000 | 0.000 | 0.003 |
| 59.9 | Bu | 0.0000 0.0138 -0.0321 | 0.000 | 0.006 | 0.031 | -0.014 | 0.000 | 0.000 | 0.012 |
| 76.6 | Au | 0.0231 0.0000 0.0000 | 0.010 | 0.000 | 0.000 | 0.000 | 0.000 | 0.000 | 0.003 |
| 82.2 | Bu | 0.0000 0.0118 -0.0524 | 0.000 | 0.002 | 0.045 | -0.010 | 0.000 | 0.000 | 0.016 |
| 86.5 | Bu | 0.0000 0.1057 -0.0482 | 0.000 | 0.164 | 0.034 | -0.075 | 0.000 | 0.000 | 0.066 |
| 87.5 | Au | -0.1804 -0.0001 -0.0001 | 0.465 | 0.000 | 0.000 | 0.000 | 0.000 | 0.000 | 0.155 |
| 88.4 | Bu | 0.0000 0.0056 0.0418 | 0.000 | 0.000 | 0.024 | 0.003 | 0.000 | 0.000 | 0.008 |
| 104.7 | Au | 0.1075 0.0000 0.0001 | 0.115 | 0.000 | 0.000 | 0.000 | 0.000 | 0.000 | 0.038 |
| 105.8 | Bu | -0.0001 0.0604 0.0610 | 0.000 | 0.036 | 0.036 | 0.036 | 0.000 | 0.000 | 0.024 |
| 110.2 | Au | 0.0114 0.0000 0.0000 | 0.001 | 0.000 | 0.000 | 0.000 | 0.000 | 0.000 | 0.000 |
| 125.0 | Au | -0.0276 0.0000 0.0000 | 0.005 | 0.000 | 0.000 | 0.000 | 0.000 | 0.000 | 0.002 |
| 133.6 | Bu | -0.0001 0.1844 0.0347 | 0.000 | 0.208 | 0.007 | 0.039 | 0.000 | 0.000 | 0.072 |
| 137.1 | Au | -0.0590 0.0000 0.0000 | 0.020 | 0.000 | 0.000 | 0.000 | 0.000 | 0.000 | 0.007 |
| 140.3 | Bu | -0.0003 0.1606 0.3255 | 0.000 | 0.143 | 0.589 | 0.291 | 0.000 | 0.000 | 0.244 |
| 150.5 | Bu | -0.0001 0.1302 0.0850 | 0.000 | 0.082 | 0.035 | 0.053 | 0.000 | 0.000 | 0.039 |
| 158.1 | Au | -0.4161 -0.0002 -0.0003 | 0.758 | 0.000 | 0.000 | 0.000 | 0.000 | 0.000 | 0.253 |
| 175.2 | Au | 0.0288 0.0000 0.0000 | 0.003 | 0.000 | 0.000 | 0.000 | 0.000 | 0.000 | 0.001 |
| 175.5 | Bu | 0.0002 0.2210 -0.4898 | 0.000 | 0.173 | 0.852 | -0.384 | 0.000 | 0.000 | 0.342 |
| 183.8 | Au | 0.2597 0.0001 0.0002 | 0.218 | 0.000 | 0.000 | 0.000 | 0.000 | 0.000 | 0.073 |
| 191.0 | Bu | -0.0002 0.4024 0.0134 | 0.000 | 0.486 | 0.001 | 0.016 | 0.000 | 0.000 | 0.162 |
| 201.6 | Bu | 0.0004 -0.3179 -0.3856 | 0.000 | 0.272 | 0.400 | 0.330 | 0.000 | 0.000 | 0.224 |
| 203.1 | Au | -0.2570 -0.0001 -0.0002 | 0.175 | 0.000 | 0.000 | 0.000 | 0.000 | 0.000 | 0.058 |
| 204.4 | Bu | -0.0001 0.0224 0.0681 | 0.000 | 0.001 | 0.012 | 0.004 | 0.000 | 0.000 | 0.004 |
| 231.8 | Bu | 0.0000 0.3388 -0.2319 | 0.000 | 0.234 | 0.110 | -0.160 | 0.000 | 0.000 | 0.114 |
| 242.9 | Bu | 0.0000 0.0701 0.0038 | 0.000 | 0.009 | 0.000 | 0.000 | 0.000 | 0.000 | 0.003 |
| 250.2 | Au | 0.0513 0.0000 0.0000 | 0.005 | 0.000 | 0.000 | 0.000 | 0.000 | 0.000 | 0.002 |
| 263.4 | Bu | -0.0004 0.1806 0.5886 | 0.000 | 0.051 | 0.546 | 0.168 | 0.000 | 0.000 | 0.199 |
| 280.3 | Bu | 0.0004 -0.4846 -0.2572 | 0.000 | 0.327 | 0.092 | 0.174 | 0.000 | 0.000 | 0.140 |
| 284.2 | Au | -0.7733 -0.0004 -0.0005 | 0.810 | 0.000 | 0.000 | 0.000 | 0.001 | 0.000 | 0.270 |
| 315.2 | Au | 0.2667 0.0001 0.0002 | 0.078 | 0.000 | 0.000 | 0.000 | 0.000 | 0.000 | 0.026 |
| 316.0 | Bu | -0.0001 0.3163 -0.0857 | 0.000 | 0.110 | 0.008 | -0.030 | 0.000 | 0.000 | 0.039 |
| 320.9 | Bu | 0.0003 -0.3461 -0.1699 | 0.000 | 0.127 | 0.031 | 0.062 | 0.000 | 0.000 | 0.053 |
| 338.4 | Au | -0.3756 -0.0002 -0.0002 | 0.135 | 0.000 | 0.000 | 0.000 | 0.000 | 0.000 | 0.045 |
| 342.8 | Bu | -0.0002 -0.0302 0.2893 | 0.000 | 0.001 | 0.078 | -0.008 | 0.000 | 0.000 | 0.026 |
| 386.4 | Bu | 0.0002 -0.2157 -0.1383 | 0.000 | 0.034 | 0.014 | 0.022 | 0.000 | 0.000 | 0.016 |
| 425.4 | Bu | -0.0003 0.0670 0.5100 | 0.000 | 0.003 | 0.157 | 0.021 | 0.000 | 0.000 | 0.053 |
| 435.4 | Au | -0.3762 -0.0002 -0.0002 | 0.082 | 0.000 | 0.000 | 0.000 | 0.000 | 0.000 | 0.027 |
| 481.8 | Bu | 0.0000 -0.6540 0.5305 | 0.000 | 0.202 | 0.133 | -0.164 | 0.000 | 0.000 | 0.111 |
| 532.0 | Bu | 0.0001 -0.4877 0.1482 | 0.000 | 0.092 | 0.008 | -0.028 | 0.000 | 0.000 | 0.033 |
| 560.6 | Au | -0.1439 -0.0001 -0.0001 | 0.007 | 0.000 | 0.000 | 0.000 | 0.000 | 0.000 | 0.002 |
| 586.3 | Bu | 0.0001 -0.5079 0.2234 | 0.000 | 0.082 | 0.016 | -0.036 | 0.000 | 0.000 | 0.033 |

With ε∞, the static permittivity is:

```
 6.289   0.000  -0.002
 0.000   5.637   0.980
-0.002   0.980   8.911
```

Its principal values are 5.37, 6.29 and 9.18, with a mean of 6.95, of which the lattice gives 60%. It is the value at fixed cell shape, harmonic and at 0 K.

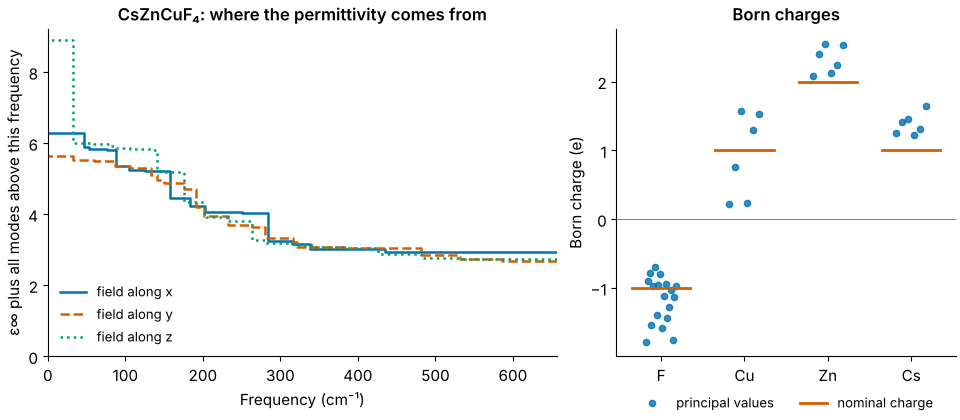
Left: the diagonal entries of the permittivity of polymorph S1 of CsZnCuF4, as ε∞ plus what each real polar mode adds, summed from the highest mode down, so that they reach the static values at zero frequency. Right: the three principal values of the Born charge of each site, by element.

## Longitudinal modes

A long longitudinal wave of polarisation carries its own field, which stiffens it. For a wave along the unit vector q, the dynamical matrix gains 4π(e²/4πε₀) (q·p)(q·p)′/(V q·ε∞·q) between any two polar modes. The table has the polar modes' frequencies in cm⁻¹, in order, without that field and for waves along each axis. A row needn't be one mode throughout, since the field mixes them.

| No field | q along x | q along y | q along z |
| --- | --- | --- | --- |
| 32.0 | 32.0 | 32.1 | 32.0 |
| 32.6 | 32.6 | 33.0 | 39.6 |
| 46.4 | 47.8 | 46.4 | 46.4 |
| 52.7 | 53.0 | 52.7 | 52.7 |
| 56.0 | 56.0 | 56.0 | 56.0 |
| 59.9 | 59.9 | 60.0 | 60.1 |
| 76.6 | 76.7 | 76.6 | 76.6 |
| 82.2 | 82.2 | 82.2 | 82.4 |
| 86.5 | 86.5 | 87.5 | 86.7 |
| 87.5 | 88.4 | 87.7 | 87.5 |
| 88.4 | 90.7 | 88.4 | 88.6 |
| 104.7 | 105.8 | 104.7 | 104.7 |
| 105.8 | 105.8 | 106.1 | 106.1 |
| 110.2 | 110.2 | 110.2 | 110.2 |
| 125.0 | 125.0 | 125.0 | 125.0 |
| 133.6 | 133.6 | 135.3 | 133.7 |
| 137.1 | 137.3 | 137.1 | 137.1 |
| 140.3 | 140.3 | 142.2 | 145.3 |
| 150.5 | 150.5 | 151.6 | 151.0 |
| 158.1 | 167.6 | 158.1 | 158.1 |
| 175.2 | 175.3 | 175.2 | 175.2 |
| 175.5 | 175.5 | 177.3 | 183.8 |
| 183.8 | 188.7 | 183.8 | 186.3 |
| 191.0 | 191.0 | 196.1 | 191.0 |
| 201.6 | 201.6 | 203.1 | 203.1 |
| 203.1 | 204.4 | 204.4 | 204.3 |
| 204.4 | 208.6 | 210.9 | 213.3 |
| 231.8 | 231.8 | 239.3 | 235.2 |
| 242.9 | 242.9 | 243.7 | 242.9 |
| 250.2 | 250.3 | 250.2 | 250.2 |
| 263.4 | 263.4 | 264.8 | 276.4 |
| 280.3 | 280.3 | 284.2 | 284.2 |
| 284.2 | 307.2 | 293.4 | 297.4 |
| 315.2 | 316.0 | 315.2 | 315.2 |
| 316.0 | 320.9 | 318.0 | 316.5 |
| 320.9 | 323.6 | 337.7 | 323.8 |
| 338.4 | 342.8 | 338.4 | 338.4 |
| 342.8 | 357.8 | 343.1 | 350.1 |
| 386.4 | 386.4 | 389.3 | 387.4 |
| 425.4 | 425.4 | 425.6 | 435.4 |
| 435.4 | 444.7 | 435.4 | 438.2 |
| 481.8 | 481.8 | 497.6 | 499.5 |
| 532.0 | 532.0 | 544.0 | 533.6 |
| 560.6 | 561.4 | 560.6 | 560.6 |
| 586.3 | 586.3 | 601.3 | 588.8 |

The Lyddane–Sachs–Teller relation checks the bookkeeping: the product of the squared frequencies with the field, over that without it, has to equal ε(0)/ε∞ along q. Along x the product is 2.141, and 6.289/2.937 = 2.141. Along y the product is 2.109, and 5.637/2.672 = 2.109. Along z the product is 3.255, and 8.911/2.738 = 3.255.

Over all directions the highest polar vibration reaches 606 cm⁻¹, against 586 without the field.

## Error bars

The response was calculated again on the same structure in HSE06, from a mesh of 3×2×2, to see how much rests on the functional. That run printed:

```
  ε∞ (high-frequency dielectric tensor):
        2.676697     0.000032     0.000040
        0.000032     2.497081     0.080451
        0.000040     0.080451     2.552513
  Born effective charges Z* (e; rows j = field, columns β = displacement):
    site 0:
        -0.92304    0.00049   -0.00012
         0.00029   -1.70097    0.10423
         0.00003   -0.21658   -0.81177
    site 1:
        -0.96348    0.06235   -0.18786
         0.08566   -1.25701    0.30651
        -0.16740    0.26291   -0.98819
    site 2:
        -0.83277   -0.00004    0.00017
         0.00017   -1.22028    0.00928
         0.00002    0.34896   -1.11996
    site 3:
        -0.83277   -0.00004    0.00017
         0.00017   -1.22028    0.00928
         0.00002    0.34896   -1.11996
    site 4:
        -1.12585    0.02441   -0.17226
         0.01570   -1.13465    0.18628
        -0.21228    0.23607   -1.36154
    site 5:
        -1.12629   -0.02469    0.17238
        -0.01592   -1.13468    0.18642
         0.21236    0.23624   -1.36106
    site 6:
        -1.12585    0.02441   -0.17226
         0.01570   -1.13465    0.18628
        -0.21228    0.23607   -1.36154
    site 7:
        -1.12629   -0.02469    0.17238
        -0.01592   -1.13468    0.18642
         0.21236    0.23624   -1.36106
    site 8:
        -1.26714    0.00011    0.00004
         0.00010   -1.24058   -0.17917
         0.00005   -0.19106   -1.20691
    site 9:
        -1.26714    0.00011    0.00004
         0.00010   -1.24058   -0.17917
         0.00005   -0.19106   -1.20691
    site 10:
        -0.96379   -0.06241    0.18761
        -0.08577   -1.25715    0.30657
         0.16719    0.26299   -0.98775
    site 11:
        -0.96348    0.06235   -0.18786
         0.08566   -1.25701    0.30651
        -0.16740    0.26291   -0.98819
    site 12:
        -0.96379   -0.06241    0.18761
        -0.08577   -1.25715    0.30657
         0.16719    0.26299   -0.98775
    site 13:
        -1.15648    0.00019    0.00035
         0.00021   -1.17986   -0.32330
         0.00033   -0.28253   -1.48520
    site 14:
        -1.15648    0.00019    0.00035
         0.00021   -1.17986   -0.32330
         0.00033   -0.28253   -1.48520
    site 15:
        -0.92304    0.00049   -0.00012
         0.00029   -1.70097    0.10423
         0.00003   -0.21658   -0.81177
    site 16:
         0.64151   -0.01825    0.29794
         0.01699    1.28114   -0.45068
         0.21199   -0.42054    0.68615
    site 17:
         0.64214    0.01819   -0.29758
        -0.01702    1.28114   -0.45097
        -0.21166   -0.42071    0.68552
    site 18:
         0.29370   -0.00045   -0.00057
        -0.00047    1.43192   -0.08327
        -0.00056   -0.11087    1.27392
    site 19:
         0.29370   -0.00045   -0.00057
        -0.00047    1.43192   -0.08327
        -0.00056   -0.11087    1.27392
    site 20:
         2.43470   -0.00050   -0.03617
        -0.06399    2.11947   -0.08073
        -0.06916   -0.09809    2.45572
    site 21:
         2.43451    0.00091    0.03622
         0.06438    2.11953   -0.08061
         0.06923   -0.09803    2.45585
    site 22:
         2.26972    0.00002    0.00008
         0.00000    2.41932   -0.11799
         0.00009   -0.14835    2.22707
    site 23:
         2.26972    0.00002    0.00008
         0.00000    2.41932   -0.11799
         0.00009   -0.14835    2.22707
    site 24:
         1.40809    0.00003   -0.00006
         0.00005    1.23827    0.04179
        -0.00007    0.07258    1.46886
    site 25:
         1.40809    0.00003   -0.00006
         0.00005    1.23827    0.04179
        -0.00007    0.07258    1.46886
    site 26:
         1.31091   -0.00018    0.00002
        -0.00021    1.63504    0.09413
         0.00004    0.04832    1.21092
    site 27:
         1.31091   -0.00018    0.00002
        -0.00021    1.63504    0.09413
         0.00004    0.04832    1.21092
  Z* charge neutrality: 5.277e-5 e pre-enforcement
```

Its mean ε∞ is 2.5754, and its Born charges differ from the first run's by at most 0.074 e.

The mean of ε∞ is 2.78 ± 0.02. Worked out again, it changes by 0.011 with ε∞ raised by the program's estimate of its error. With the field's response in HSE06 instead it is 2.58, which the error bar leaves out.

The mean static permittivity is 6.95 ± 0.38. Worked out again, it changes by 0.045 with every frequency raised by 0.40%, as the tests moved the first frozen mode, with its noise added in quadrature; by 0.374 with the Born charges raised by the program's estimate of their error; by 0.011 with ε∞ raised by the program's estimate of its error. In quadrature those give 0.377. With the field's response in HSE06 instead it is 6.68, which the error bar leaves out.

The error bars are numerical, and rounded up. They leave out the functional's own error, which is usually the larger, and all effects of temperature.

```
Our DFT code, r²SCAN, ε∞ and the Born charges: 28 atoms (P2_1/m at rest), 4×4×3 k-points, 500 eV, 49 s on one NVIDIA GB200 GPU
Our DFT code, HSE06, ε∞ and the Born charges: 28 atoms (P2_1/m at rest), 3×2×2 k-points, 500 eV, 43 s on one NVIDIA GB200 GPU
```

## Limits

The static value is harmonic, at 0 K and fixed cell shape, and leaves out any conduction by ions or electrons. The gap in r²SCAN is 1.82 eV. Such functionals usually make gaps too narrow, which makes ε∞ too high.
